# Inelastic neutron scattering: TlPd2Cl5, polymorph S1

The nominal charges in TlPd2Cl5 are Tl +1, Pd +2 and Cl -1.

The phonons here are calculated in the learned interatomic potential that was used for the structure search.

A neutron that creates a phonon loses that phonon's energy, so the scattering at each momentum transfer Q maps the spectrum. For one mode of angular frequency ω and eigenvector e, the strength is |Σ b·exp(−Q·U·Q/2)·(Q·e)/√m|²·(n + 1)·ħ/(2ω). Σ runs over the primitive cell's N atoms, b is the natural element's coherent scattering length in pymatgen's table, U the atom's mean square displacement, m its mass and n the mode's occupation. The dynamical matrix is taken at Q with the atoms' positions in its phases, so e already holds the phase factor through which the atoms interfere. S(Q, E) is the sum of the strengths in an energy bin, averaged over the directions of Q, and divided by N and by the bin's width. Modes under 0.1 THz are left out.

## Polymorph S1

The phonons are the learned potential's, from a supercell of 1744 atoms. In each of 40 shells of Q, 0.25 1/Å thick, 100 vectors were drawn at random. The table gives S(Q, E) in thousandths of fm² per meV and atom, averaged over ranges of Q in 1/Å. Empty rows are skipped. Below the optical modes the scattering comes from few of the vectors, and is the least sure. Warming fills the low modes, but its thermal factor also weakens every one-phonon line, so the warm spectrum can lie under the cold one at high energies.

| Energy (meV) | 20 K, Q 0 to 2 | 20 K, Q 2 to 4 | 20 K, Q 4 to 6 | 20 K, Q 6 to 8 | 20 K, Q 8 to 10 | 300 K, Q 2 to 10 |
| --- | --- | --- | --- | --- | --- | --- |
| 0.0 to 1.2 | 1.3 | 15.7 | 77.1 | 87.2 | 455.3 | 578.3 |
| 1.2 to 2.4 | 2.1 | 86.6 | 196.9 | 399.5 | 484.1 | 1157.6 |
| 2.4 to 3.5 | 12.0 | 174.3 | 380.5 | 691.4 | 1023.6 | 1385.0 |
| 3.5 to 4.7 | 13.7 | 159.2 | 417.4 | 645.9 | 1027.0 | 1158.5 |
| 4.7 to 5.9 | 12.2 | 125.7 | 306.0 | 498.0 | 771.7 | 794.5 |
| 5.9 to 7.1 | 9.5 | 107.3 | 259.5 | 463.3 | 675.0 | 683.8 |
| 7.1 to 8.3 | 11.9 | 110.9 | 274.2 | 484.0 | 694.2 | 624.7 |
| 8.3 to 9.5 | 9.8 | 77.2 | 193.8 | 371.8 | 536.9 | 393.5 |
| 9.5 to 10.6 | 14.5 | 102.6 | 259.7 | 468.6 | 679.9 | 445.9 |
| 10.6 to 11.8 | 11.5 | 95.1 | 239.6 | 380.0 | 558.4 | 346.7 |
| 11.8 to 13.0 | 7.8 | 53.0 | 135.3 | 223.3 | 325.4 | 191.1 |
| 13.0 to 14.2 | 6.4 | 61.0 | 135.5 | 261.0 | 405.2 | 201.3 |
| 14.2 to 15.4 | 6.7 | 61.5 | 145.7 | 253.6 | 385.8 | 191.3 |
| 15.4 to 16.6 | 8.8 | 64.3 | 166.1 | 321.4 | 419.0 | 204.0 |
| 16.6 to 17.7 | 9.9 | 72.5 | 176.6 | 321.5 | 477.0 | 209.7 |
| 17.7 to 18.9 | 6.4 | 51.6 | 127.3 | 216.4 | 320.0 | 140.4 |
| 18.9 to 20.1 | 2.7 | 19.9 | 49.8 | 87.6 | 114.7 | 54.6 |
| 20.1 to 21.3 | 5.4 | 44.8 | 108.8 | 159.3 | 310.4 | 106.7 |
| 21.3 to 22.5 | 11.2 | 71.5 | 179.6 | 325.5 | 455.4 | 182.9 |
| 22.5 to 23.7 | 5.2 | 33.2 | 74.0 | 128.7 | 213.1 | 77.9 |
| 23.7 to 24.8 | 5.8 | 31.5 | 82.5 | 136.0 | 207.2 | 76.5 |
| 24.8 to 26.0 | 6.5 | 32.1 | 86.6 | 155.3 | 227.1 | 82.4 |
| 33.1 to 34.3 | 4.3 | 37.2 | 89.4 | 174.2 | 236.6 | 82.8 |
| 34.3 to 35.5 | 6.1 | 49.6 | 113.7 | 212.0 | 305.7 | 103.2 |
| 35.5 to 36.7 | 4.6 | 27.9 | 81.7 | 141.7 | 201.5 | 68.1 |
| 36.7 to 37.9 | 4.1 | 24.9 | 65.7 | 135.5 | 181.2 | 59.9 |
| 37.9 to 39.0 | 2.2 | 15.4 | 36.9 | 73.1 | 93.4 | 32.2 |
| 39.0 to 40.2 | 3.8 | 27.6 | 66.5 | 126.4 | 178.7 | 57.7 |
| 40.2 to 41.4 | 4.3 | 21.1 | 69.8 | 113.8 | 175.3 | 53.1 |
| 41.4 to 42.6 | 7.8 | 33.9 | 104.1 | 171.0 | 268.6 | 80.2 |
| 42.6 to 43.8 | 5.0 | 21.8 | 60.6 | 115.9 | 170.8 | 50.1 |
| 43.8 to 45.0 | 5.0 | 21.1 | 60.6 | 118.6 | 168.3 | 50.3 |
| 45.0 to 46.1 | 0.4 | 1.1 | 5.9 | 6.4 | 10.1 | 3.3 |

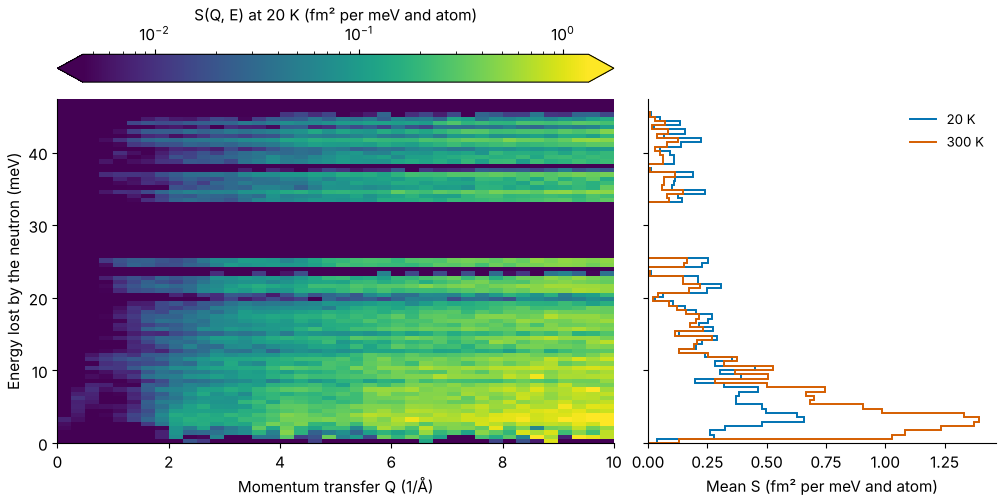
The coherent one-phonon scattering by a powder of S1 at 20 K (left, on a logarithmic scale), and its mean over Q from 2 to 10 1/Å at two temperatures (right). The speckle comes from sampling 100 vectors in each shell of Q.

These are the peaks of the mean spectrum at 20 K. A peak is a bin, 0.59 meV wide, that stands over three combined standard errors above the dip between it and any higher one. The search starts after the first bin that lies wholly above 0.1 THz, and at most the ten highest are listed.

| Energy (meV) | THz | S (fm² per meV and atom) | Standard error of S over ten batches of directions |
| --- | --- | --- | --- |
| 3.3 | 0.79 | 0.6558 | ±0.0136 |
| 7.4 | 1.79 | 0.4614 | ±0.0145 |
| 9.2 | 2.22 | 0.3915 | ±0.0070 |
| 10.4 | 2.50 | 0.4501 | ±0.0108 |
| 11.5 | 2.79 | 0.3533 | ±0.0124 |
| 14.5 | 3.50 | 0.2920 | ±0.0105 |
| 15.7 | 3.79 | 0.2728 | ±0.0053 |
| 17.5 | 4.22 | 0.2702 | ±0.0079 |
| 21.6 | 5.22 | 0.3060 | ±0.0135 |
| 25.1 | 6.08 | 0.2506 | ±0.0060 |

## Limits

As a test, six supercells were drawn from the harmonic phonons' own distribution of displacements, with zero-point motion. This is the rms force that the harmonic constants miss in them, as a share of the whole, at the first of 100, 300 and 600 K where it passes 40%. The test's supercell is smaller than the phonons', and has harmonic constants of its own. A large share need not shift an element's mean frequency much.

| T (K) | All atoms of S1 | Cl | Pd | Tl |
| --- | --- | --- | --- | --- |
| 300 | 23% | 24% | 20% | 48% |

The bars cover the sampling alone. Incoherent scattering, absorption, scattering by several phonons and the modes' widths are left out, as is which Q and E an instrument can reach. For Tl in S1 48% of the rms force isn't harmonic at 300 K, so that element's motion is rough from there. No separate long-range electric term is added to the phonons, so the splitting of longitudinal from transverse optical modes is missing at Γ and rough near it.
